# Charges and bonding: SiMo3H22, polymorph S41

The nominal charges in SiMo3H22 are Si +4, Mo +6 and H -1.

It is one ordered structure, in space group P1.

Bader's analysis divides space at the surfaces across which the electron density has no gradient, so that each nucleus has a basin. The basins were found in the density of all electrons, rebuilt from the projector-augmented waves, with the weights of Yu and Trinkle in critic2. The smooth valence density was then added up in them, since a grid can't resolve the cusps at the nuclei.

The cell has 52 atoms, and these vectors in Å, which fix the axes x, y and z and all fractional coordinates: a₁ = (4.0611, 0.0002, -0.0001); a₂ = (-0.0006, 4.0614, 0.0007); a₃ = (-1.9644, -1.7639, 39.5779). The density is that of r²SCAN+rVV10 in VASP at 600 eV, on an 8×8×1 mesh of k-points, and is tabulated on a grid of 60×60×576 points.

```
       N       E                     dE             d eps       ncg     rms          rms(c)
DAV:   1    -0.353379631424E+03   -0.35338E+03   -0.86840E+01 13152   0.441E+01    0.230E+01
DAV:   2    -0.410889973394E+03   -0.57510E+02   -0.28322E+02 14592   0.599E+01    0.403E+01
DAV:   3    -0.323955141635E+03    0.86935E+02   -0.11626E+02 13448   0.412E+01    0.997E+00
DAV:   4    -0.327076652231E+03   -0.31215E+01   -0.17439E+01 12400   0.128E+01    0.483E+00
DAV:   5    -0.327055059794E+03    0.21592E-01   -0.20604E+00 13360   0.654E+00    0.368E+00
DAV:   6    -0.326883406767E+03    0.17165E+00   -0.61271E-01 13576   0.458E+00    0.218E+00
DAV:   7    -0.326822102334E+03    0.61304E-01   -0.22806E-01 13112   0.236E+00    0.147E+00
DAV:   8    -0.326744893335E+03    0.77209E-01   -0.14318E-01 13208   0.254E+00    0.751E-01
DAV:   9    -0.326725312365E+03    0.19581E-01   -0.46989E-02 12316   0.109E+00    0.542E-01
DAV:  10    -0.326703472400E+03    0.21840E-01   -0.12573E-02 12000   0.526E-01    0.370E-01
DAV:  11    -0.326677713888E+03    0.25759E-01   -0.49955E-03 12496   0.511E-01    0.365E-01
DAV:  12    -0.326649950512E+03    0.27763E-01   -0.20661E-02 11872   0.707E-01    0.293E-01
DAV:  13    -0.326638162820E+03    0.11788E-01   -0.84033E-03 12096   0.449E-01    0.265E-01
DAV:  14    -0.326623023232E+03    0.15140E-01   -0.33322E-03 12344   0.445E-01    0.251E-01
DAV:  15    -0.326598249108E+03    0.24774E-01   -0.14788E-02 11456   0.712E-01    0.146E-01
DAV:  16    -0.326591331360E+03    0.69177E-02   -0.10762E-02 11424   0.333E-01    0.111E-01
DAV:  17    -0.326578189436E+03    0.13142E-01   -0.27003E-03 12600   0.409E-01    0.117E-01
DAV:  18    -0.326572806370E+03    0.53831E-02   -0.43601E-03 11296   0.318E-01    0.110E-01
DAV:  19    -0.326567184661E+03    0.56217E-02   -0.17952E-03 11152   0.261E-01    0.849E-02
DAV:  20    -0.326558564424E+03    0.86202E-02   -0.24574E-03 10496   0.340E-01    0.761E-02
DAV:  21    -0.326555782442E+03    0.27820E-02   -0.40852E-03  9680   0.223E-01    0.602E-02
DAV:  22    -0.326552460545E+03    0.33219E-02   -0.13220E-03  9784   0.243E-01    0.549E-02
DAV:  23    -0.326550805634E+03    0.16549E-02   -0.22061E-03  8776   0.213E-01    0.378E-02
DAV:  24    -0.326550427290E+03    0.37834E-03   -0.26828E-03  8776   0.157E-01    0.302E-02
DAV:  25    -0.326550530667E+03   -0.10338E-03   -0.20716E-03  8264   0.899E-02    0.327E-02
DAV:  26    -0.326550543439E+03   -0.12772E-04   -0.19100E-04  7432   0.319E-02    0.317E-02
DAV:  27    -0.326550501810E+03    0.41629E-04   -0.77377E-06  6608   0.203E-02    0.243E-02
DAV:  28    -0.326550426830E+03    0.74980E-04   -0.69198E-05  7688   0.474E-02    0.161E-02
DAV:  29    -0.326550429921E+03   -0.30911E-05   -0.91974E-05  7300   0.272E-02
   1 F= -.32655043E+03 E0= -.32654230E+03  d E =-.162671E-01
```

This is critic2's table, with the atoms in order of atomic number. Volumes are in bohr³, each of 0.14818 Å³. The last column has the valence electrons in each basin, and the columns cp, ncp and mult, which label the sites, aren't used. Nor are Pop and Lap, the sums of the whole density and its Laplacian, which the cusps spoil.

```
* Integrated atomic properties
# Integrable properties 1 to 4
# Id   cp   ncp   Name  Z   mult     Volume            Pop             Lap          electrons
  1    1    1      H    1   --   2.31782431E+01  1.46946653E+00  1.82709972E+00  1.46946844E+00
  2    2    2      H    1   --   2.31774853E+01  1.46936491E+00  2.36623479E+00  1.46936704E+00
  3    3    3      H    1   --   3.12549097E+01  1.43175498E+00  9.63353955E-01  1.43175971E+00
  4    4    4      H    1   --   4.97600638E+01  1.35486078E+00  4.11220028E-01  1.35478749E+00
  5    5    5      H    1   --   5.02550795E+01  1.35530998E+00  4.81868905E-01  1.35520357E+00
  6    6    6      H    1   --   3.11624908E+01  1.43175629E+00  6.08803932E-01  1.43176964E+00
  7    7    7      H    1   --   4.95313036E+01  1.35714191E+00  3.35428208E-01  1.35705001E+00
  8    8    8      H    1   --   5.02278056E+01  1.35534989E+00  2.45113056E-01  1.35524500E+00
  9    9    9      H    1   --   9.68399777E+01  1.01468187E+00  1.18723603E-02  1.01467563E+00
  10   10   10     H    1   --   9.49250179E+01  9.88800516E-01 -6.47890760E-04  9.88418864E-01
  11   11   11     H    1   --   9.69075371E+01  9.99576711E-01 -5.14221207E-04  9.99449884E-01
  12   12   12     H    1   --   1.01115080E+02  9.83677652E-01  6.56805945E-04  9.83401472E-01
  13   13   13     H    1   --   9.47608323E+01  9.95976390E-01 -9.76147443E-04  9.95694698E-01
  14   14   14     H    1   --   1.02513124E+02  9.84886847E-01 -4.49158978E-04  9.84680916E-01
  15   15   15     H    1   --   9.77933079E+01  1.01146766E+00 -4.06860875E-03  1.01117829E+00
  16   16   16     H    1   --   9.57314369E+01  1.00396072E+00 -1.06347741E-04  1.00370885E+00
  17   17   17     H    1   --   1.02838398E+02  1.01617758E+00 -4.36794547E-05  1.01607117E+00
  18   18   18     H    1   --   9.58969349E+01  1.00029237E+00 -3.46635845E-03  1.00018709E+00
  19   19   19     H    1   --   9.75315243E+01  9.96391332E-01  7.17044649E-03  9.96514718E-01
  20   20   20     H    1   --   9.62084114E+01  1.00690542E+00  2.86975588E-03  1.00686557E+00
  21   21   21     H    1   --   9.39109626E+01  9.96994565E-01 -1.13374036E-02  9.97139736E-01
  22   22   22     H    1   --   9.82142721E+01  9.99311963E-01 -9.83264630E-04  9.99452555E-01
  23   23   23     H    1   --   9.97122660E+01  1.00043503E+00 -7.43102188E-03  1.00038944E+00
  24   24   24     H    1   --   9.06755979E+01  9.97629370E-01 -3.24581358E-02  9.97617271E-01
  25   25   25     H    1   --   9.09405051E+01  1.00132665E+00 -7.14796545E-03  1.00138788E+00
  26   26   26     H    1   --   9.56018876E+01  1.00611951E+00  7.83196983E-03  1.00620112E+00
  27   27   27     H    1   --   7.75264362E+01  9.94073014E-01  1.45678253E-02  9.94045523E-01
  28   28   28     H    1   --   9.17340749E+01  1.00070553E+00  9.86233536E-03  1.00088747E+00
  29   29   29     H    1   --   9.75958065E+01  9.99686315E-01  7.46974504E-05  9.99553115E-01
  30   30   30     H    1   --   7.12450273E+01  1.00744500E+00  4.41574103E-02  1.00757137E+00
  31   31   31     H    1   --   9.38392744E+01  1.00301159E+00 -8.34546193E-03  1.00318868E+00
  32   32   32     H    1   --   8.86298052E+01  1.00694690E+00 -6.49347676E-02  1.00706623E+00
  33   33   33     H    1   --   9.35638129E+01  1.01970624E+00  8.34198521E-03  1.01988137E+00
  34   34   34     H    1   --   9.00289352E+01  1.00256549E+00 -9.30390418E-03  1.00255940E+00
  35   35   35     H    1   --   8.09999271E+01  1.00727020E+00 -3.37899669E-02  1.00733218E+00
  36   36   36     H    1   --   8.96918067E+01  9.98458173E-01 -1.50847576E-02  9.98496450E-01
  37   37   37     H    1   --   9.63820755E+01  9.94024205E-01  7.91320918E-03  9.94036831E-01
  38   38   38     H    1   --   8.21950252E+01  9.93938239E-01  3.02107176E-02  9.94024545E-01
  39   39   39     H    1   --   9.64615066E+01  9.93397842E-01  1.90495876E-03  9.93319626E-01
  40   40   40     H    1   --   8.81971736E+01  9.94106836E-01  1.76966612E-02  9.94121653E-01
  41   41   41     H    1   --   9.21538732E+01  9.80623108E-01 -5.11304638E-03  9.80589557E-01
  42   42   42     H    1   --   1.05937019E+02  1.00365381E+00  5.68853145E-03  1.00374191E+00
  43   43   43     H    1   --   9.14943033E+01  1.63989364E+00 -1.37504781E-01  1.63501576E+00
  44   44   44     H    1   --   8.97058351E+01  1.63760496E+00 -5.57774632E-02  1.63273476E+00
  45   45   45     Si   14  --   7.79389041E+01  1.29192483E+01 -8.47803984E-02  3.04723398E+00
  46   46   46     Si   14  --   7.81924373E+01  1.29284664E+01  1.78969705E-02  3.04882688E+00
  47   47   47     Mo   42  --   9.59443230E+01  4.10808415E+01 -2.19697823E+00  1.36714699E+01
  48   48   48     Mo   42  --   9.73003531E+01  4.00424775E+01 -1.49986700E+00  1.35159418E+01
  49   49   49     Mo   42  --   9.72892634E+01  3.99733041E+01 -1.21531004E+00  1.35167143E+01
  50   50   50     Mo   42  --   9.73209644E+01  4.00636300E+01 -6.20215425E-01  1.35161780E+01
  51   51   51     Mo   42  --   9.72974098E+01  4.00105288E+01 -5.20185682E-01  1.35165514E+01
  52   52   52     Mo   42  --   9.59403119E+01  4.02249123E+01 -8.91018111E-01  1.36712310E+01
------------------------------------------------------------------------------------------------
  Sum                            4.40527014E+03  3.15750137E+02 -2.75890422E-12  1.36000000E+02
```

critic2 took 6.5 s, reading the grids included, with 16 threads (Intel(R) Xeon(R) Processor).

The basins hold 136.000 of the cell's 136 valence electrons, and fill 652.79 of its 652.79 Å³. An atom's charge is the valence count that the calculation gives it, less the electrons N in its basin. Its radius is that of a sphere of the basin's volume.

| Site | Atoms | Fractional position | Valence | N | Charge (e) | Volume (Å³) | Radius (Å) |
| --- | --- | --- | --- | --- | --- | --- | --- |
| Si1 | 1 | 0.373 0.570 0.906 | 4 | 3.047 | +0.953 | 11.55 | 1.40 |
| Si2 | 1 | 0.960 0.148 0.087 | 4 | 3.049 | +0.951 | 11.59 | 1.40 |
| Mo1 | 1 | 0.417 0.611 0.000 | 14 | 13.671 | +0.329 | 14.22 | 1.50 |
| Mo2 | 1 | 0.440 0.132 0.048 | 14 | 13.516 | +0.484 | 14.42 | 1.51 |
| Mo3 | 1 | 0.891 0.587 0.945 | 14 | 13.517 | +0.483 | 14.42 | 1.51 |
| Mo4 | 1 | 0.940 0.632 0.048 | 14 | 13.516 | +0.484 | 14.42 | 1.51 |
| Mo5 | 1 | 0.390 0.086 0.945 | 14 | 13.517 | +0.483 | 14.42 | 1.51 |
| Mo6 | 1 | 0.914 0.108 0.993 | 14 | 13.671 | +0.329 | 14.22 | 1.50 |
| H1 | 1 | 0.415 0.109 0.997 | 1 | 1.470 | -0.470 | 3.43 | 0.94 |
| H2 | 1 | 0.916 0.609 0.997 | 1 | 1.469 | -0.469 | 3.43 | 0.94 |
| H3 | 1 | 0.442 0.633 0.052 | 1 | 1.432 | -0.432 | 4.63 | 1.03 |
| H4 | 1 | 0.371 0.066 0.901 | 1 | 1.355 | -0.355 | 7.37 | 1.21 |
| H5 | 1 | 0.962 0.650 0.092 | 1 | 1.355 | -0.355 | 7.45 | 1.21 |
| H6 | 1 | 0.889 0.085 0.941 | 1 | 1.432 | -0.432 | 4.62 | 1.03 |
| H7 | 1 | 0.864 0.568 0.901 | 1 | 1.357 | -0.357 | 7.34 | 1.21 |
| H8 | 1 | 0.461 0.151 0.092 | 1 | 1.355 | -0.355 | 7.44 | 1.21 |
| H9 | 1 | 0.518 0.807 0.316 | 1 | 1.015 | -0.015 | 14.35 | 1.51 |
| H10 | 1 | 0.012 0.528 0.540 | 1 | 0.988 | +0.012 | 14.07 | 1.50 |
| H11 | 1 | 0.835 0.320 0.458 | 1 | 0.999 | +0.001 | 14.36 | 1.51 |
| H12 | 1 | 0.464 0.070 0.589 | 1 | 0.983 | +0.017 | 14.98 | 1.53 |
| H13 | 1 | 0.350 0.992 0.501 | 1 | 0.996 | +0.004 | 14.04 | 1.50 |
| H14 | 1 | 0.414 0.724 0.328 | 1 | 0.985 | +0.015 | 15.19 | 1.54 |
| H15 | 1 | 0.891 0.402 0.545 | 1 | 1.011 | -0.011 | 14.49 | 1.51 |
| H16 | 1 | 0.477 0.861 0.500 | 1 | 1.004 | -0.004 | 14.19 | 1.50 |
| H17 | 1 | 0.566 0.931 0.582 | 1 | 1.016 | -0.016 | 15.24 | 1.54 |
| H18 | 1 | 0.962 0.447 0.455 | 1 | 1.000 | 0.000 | 14.21 | 1.50 |
| H19 | 1 | 0.203 0.473 0.644 | 1 | 0.997 | +0.003 | 14.45 | 1.51 |
| H20 | 1 | 0.456 0.751 0.413 | 1 | 1.007 | -0.007 | 14.26 | 1.50 |
| H21 | 1 | 0.401 0.629 0.235 | 1 | 0.997 | +0.003 | 13.92 | 1.49 |
| H22 | 1 | 0.716 0.984 0.674 | 1 | 1.000 | 0.000 | 14.55 | 1.51 |
| H23 | 1 | 0.853 0.225 0.366 | 1 | 1.000 | 0.000 | 14.78 | 1.52 |
| H24 | 1 | 0.831 0.145 0.769 | 1 | 0.998 | +0.002 | 13.44 | 1.47 |
| H25 | 1 | 0.243 0.640 0.716 | 1 | 1.001 | -0.001 | 13.48 | 1.48 |
| H26 | 1 | 0.895 0.269 0.275 | 1 | 1.006 | -0.006 | 14.17 | 1.50 |
| H27 | 1 | 0.546 0.736 0.145 | 1 | 0.994 | +0.006 | 11.49 | 1.40 |
| H28 | 1 | 0.758 0.128 0.686 | 1 | 1.001 | -0.001 | 13.59 | 1.48 |
| H29 | 1 | 0.961 0.355 0.374 | 1 | 1.000 | 0.000 | 14.46 | 1.51 |
| H30 | 1 | 0.882 0.110 0.854 | 1 | 1.008 | -0.008 | 10.56 | 1.36 |
| H31 | 1 | 0.533 0.756 0.235 | 1 | 1.003 | -0.003 | 13.91 | 1.49 |
| H32 | 1 | 0.351 0.523 0.807 | 1 | 1.007 | -0.007 | 13.13 | 1.46 |
| H33 | 1 | 0.905 0.248 0.193 | 1 | 1.020 | -0.020 | 13.86 | 1.49 |
| H34 | 1 | 0.779 0.006 0.757 | 1 | 1.003 | -0.003 | 13.34 | 1.47 |
| H35 | 1 | 0.417 0.607 0.147 | 1 | 1.007 | -0.007 | 12.00 | 1.42 |
| H36 | 1 | 0.287 0.497 0.726 | 1 | 0.999 | +0.001 | 13.29 | 1.47 |
| H37 | 1 | 0.021 0.155 0.282 | 1 | 0.994 | +0.006 | 14.28 | 1.51 |
| H38 | 1 | 0.796 0.983 0.843 | 1 | 0.994 | +0.006 | 12.18 | 1.43 |
| H39 | 1 | 0.331 0.882 0.410 | 1 | 0.993 | +0.007 | 14.29 | 1.51 |
| H40 | 1 | 0.305 0.647 0.795 | 1 | 0.994 | +0.006 | 13.07 | 1.46 |
| H41 | 1 | 0.032 0.120 0.196 | 1 | 0.981 | +0.019 | 13.66 | 1.48 |
| H42 | 1 | 0.181 0.601 0.631 | 1 | 1.004 | -0.004 | 15.70 | 1.55 |
| H43 | 1 | 0.977 0.164 0.125 | 1 | 1.635 | -0.635 | 13.56 | 1.48 |
| H44 | 1 | 0.352 0.553 0.868 | 1 | 1.633 | -0.633 | 13.29 | 1.47 |

For an error bar the charges were found again in r²SCAN with lighter settings: 500 eV, a 6×6×1 mesh, a grid of 48×48×480 points and no rVV10.

```
* Integrated atomic properties
# Integrable properties 1 to 4
# Id   cp   ncp   Name  Z   mult     Volume            Pop             Lap          electrons
  1    1    1      H    1   --   2.31069470E+01  1.46532261E+00  1.45076623E+00  1.46534295E+00
  2    2    2      H    1   --   2.31020898E+01  1.46504221E+00  1.60736296E+00  1.46507377E+00
  3    3    3      H    1   --   3.10010124E+01  1.42834623E+00  2.65431616E+00  1.42836491E+00
  4    4    4      H    1   --   4.98988359E+01  1.35924045E+00 -1.30819745E-01  1.35913344E+00
  5    5    5      H    1   --   5.03567759E+01  1.35865303E+00 -1.07844381E+00  1.35863418E+00
  6    6    6      H    1   --   3.09232330E+01  1.42920145E+00  1.62236416E+00  1.42913889E+00
  7    7    7      H    1   --   4.96565065E+01  1.36151710E+00 -2.17554304E-01  1.36142443E+00
  8    8    8      H    1   --   5.03339313E+01  1.35868938E+00 -1.12688787E+00  1.35866289E+00
  9    9    9      H    1   --   9.59186453E+01  1.00165492E+00 -1.92763405E-02  1.00146268E+00
  10   10   10     H    1   --   9.58446188E+01  1.00141896E+00 -7.42320096E-04  1.00048793E+00
  11   11   11     H    1   --   9.79719684E+01  1.01312787E+00 -9.03304742E-03  1.01319269E+00
  12   12   12     H    1   --   1.00500006E+02  9.74589730E-01 -4.96446654E-04  9.73639633E-01
  13   13   13     H    1   --   9.40875998E+01  9.87754140E-01  8.01038975E-03  9.87087575E-01
  14   14   14     H    1   --   1.03734159E+02  9.98203610E-01  8.17639150E-03  9.98221014E-01
  15   15   15     H    1   --   9.68765689E+01  9.98733572E-01  6.23961950E-03  9.97686205E-01
  16   16   16     H    1   --   9.62488608E+01  1.01218872E+00  4.50919833E-03  1.01166302E+00
  17   17   17     H    1   --   1.03757875E+02  1.02566317E+00  4.59809940E-03  1.02490563E+00
  18   18   18     H    1   --   9.48717460E+01  9.86770457E-01  5.82626878E-04  9.86791916E-01
  19   19   19     H    1   --   9.56356383E+01  9.70629751E-01 -5.87207984E-03  9.70708464E-01
  20   20   20     H    1   --   9.77306031E+01  1.02890041E+00 -8.65661927E-03  1.02946243E+00
  21   21   21     H    1   --   9.49200002E+01  1.01266069E+00 -4.09444405E-03  1.01278181E+00
  22   22   22     H    1   --   9.79436928E+01  9.98545421E-01 -5.56301643E-04  9.99087948E-01
  23   23   23     H    1   --   9.88803357E+01  9.86436336E-01  8.38952235E-03  9.86718474E-01
  24   24   24     H    1   --   9.08572381E+01  1.00195692E+00  2.03460135E-02  1.00182383E+00
  25   25   25     H    1   --   9.08908125E+01  1.00076936E+00 -6.63580030E-03  1.00130726E+00
  26   26   26     H    1   --   9.29229475E+01  9.70587352E-01 -7.38213712E-04  9.70072980E-01
  27   27   27     H    1   --   7.79180070E+01  1.00089324E+00 -4.79622036E-02  1.00096657E+00
  28   28   28     H    1   --   9.16962825E+01  1.00121727E+00  1.18194340E-02  1.00199037E+00
  29   29   29     H    1   --   9.87649526E+01  1.01389777E+00  2.79164898E-03  1.01432380E+00
  30   30   30     H    1   --   6.97744952E+01  9.88976566E-01  2.07298705E-02  9.89011811E-01
  31   31   31     H    1   --   9.27534677E+01  9.87295052E-01 -2.32151819E-02  9.87322419E-01
  32   32   32     H    1   --   8.92516937E+01  1.01400679E+00 -1.52529384E-03  1.01383762E+00
  33   33   33     H    1   --   9.30574164E+01  1.00980461E+00 -8.25011089E-03  1.01021235E+00
  34   34   34     H    1   --   8.97228324E+01  9.98118044E-01 -1.11279260E-02  9.98132232E-01
  35   35   35     H    1   --   8.06091065E+01  1.00001062E+00 -5.04026431E-02  1.00007605E+00
  36   36   36     H    1   --   8.98152493E+01  9.99040966E-01  4.15586889E-03  9.99609425E-01
  37   37   37     H    1   --   9.89025373E+01  1.02952916E+00 -8.68268499E-03  1.02947067E+00
  38   38   38     H    1   --   8.37021719E+01  1.01193072E+00 -1.83705569E-02  1.01211928E+00
  39   39   39     H    1   --   9.47563455E+01  9.71057881E-01  4.61869315E-03  9.71343017E-01
  40   40   40     H    1   --   8.77508726E+01  9.87207388E-01 -9.08167474E-03  9.86951286E-01
  41   41   41     H    1   --   9.28635305E+01  9.90739167E-01 -2.17879903E-02  9.91034191E-01
  42   42   42     H    1   --   1.07776409E+02  1.02940691E+00 -9.64644568E-03  1.02934379E+00
  43   43   43     H    1   --   9.15094311E+01  1.63440678E+00  4.83373516E-02  1.62972152E+00
  44   44   44     H    1   --   8.98135559E+01  1.63226965E+00 -2.66035353E-01  1.62767793E+00
  45   45   45     Si   14  --   7.74362863E+01  1.30211243E+01  7.64571937E-01  3.03567692E+00
  46   46   46     Si   14  --   7.76426789E+01  1.47488375E+01  1.45097898E+00  3.03615716E+00
  47   47   47     Mo   42  --   9.59432517E+01  4.17310259E+01 -1.31700890E+00  1.36739576E+01
  48   48   48     Mo   42  --   9.74907130E+01  4.08579457E+01 -3.70395559E-01  1.35239684E+01
  49   49   49     Mo   42  --   9.74393219E+01  3.98661157E+01 -1.60119402E+00  1.35232044E+01
  50   50   50     Mo   42  --   9.75014518E+01  4.08665200E+01 -1.38753972E+00  1.35237437E+01
  51   51   51     Mo   42  --   9.74519927E+01  3.98465318E+01 -1.08549233E+00  1.35230647E+01
  52   52   52     Mo   42  --   9.59534383E+01  4.25084454E+01 -8.56139225E-01  1.36742062E+01
------------------------------------------------------------------------------------------------
  Sum                            4.40527014E+03  3.21942959E+02 -6.52511378E-12  1.36000000E+02
```

critic2 took 2.8 s, reading the grids included, with 16 threads (Intel(R) Xeon(R) Processor).

The error bar is the size of the change in each element's mean. It covers the settings, but neither the functional nor the choice of how to divide space.

| Element | First run (e) | Lighter settings (e) | ± |
| --- | --- | --- | --- |
| Si | +0.952 | +0.964 | 0.012 |
| Mo | +0.432 | +0.426 | 0.006 |
| H | -0.102 | -0.102 | 0.000 |

Hirshfeld's rule divides space otherwise. It shares the density at each point among the atoms in proportion to their free, neutral densities, and usually gives smaller charges. Here it was applied to the smooth valence density of the first run.

```
* Integrated atomic properties
# Integrable properties 1 to 4
# Id   cp   ncp   Name  Z   mult     Volume            Pop             Lap          electrons
  1    1    1      H    1   --   1.66781249E+01  1.12861405E+00  5.39766995E-01  1.12301032E+00
  2    2    2      H    1   --   1.66789039E+01  1.12860363E+00  5.39636383E-01  1.12300035E+00
  3    3    3      H    1   --   2.14085224E+01  1.11014957E+00  4.03112886E-01  1.10531637E+00
  4    4    4      H    1   --   3.46612739E+01  1.06415289E+00  1.60779336E-01  1.05633008E+00
  5    5    5      H    1   --   3.48655867E+01  1.06464676E+00  1.59749355E-01  1.05679507E+00
  6    6    6      H    1   --   2.13576237E+01  1.11022721E+00  4.03328583E-01  1.10539865E+00
  7    7    7      H    1   --   3.44052654E+01  1.06457885E+00  1.58930466E-01  1.05672275E+00
  8    8    8      H    1   --   3.48543150E+01  1.06465714E+00  1.59916252E-01  1.05680345E+00
  9    9    9      H    1   --   9.72169296E+01  1.00024659E+00 -6.53323469E-04  1.00016605E+00
  10   10   10     H    1   --   9.60296119E+01  1.00043209E+00 -4.64187797E-04  1.00011564E+00
  11   11   11     H    1   --   9.67836383E+01  9.99593237E-01 -2.49674590E-04  9.99464298E-01
  12   12   12     H    1   --   1.02343183E+02  9.99254529E-01  1.11228083E-03  9.99064522E-01
  13   13   13     H    1   --   9.50610570E+01  9.99684574E-01  7.78226927E-04  9.99423606E-01
  14   14   14     H    1   --   1.02411114E+02  9.99126907E-01 -5.30775288E-05  9.99008685E-01
  15   15   15     H    1   --   9.65726132E+01  1.00003183E+00  1.02369118E-03  9.99694368E-01
  16   16   16     H    1   --   9.54155570E+01  9.99975576E-01 -1.57379675E-03  9.99713200E-01
  17   17   17     H    1   --   1.01550484E+02  1.00041902E+00 -1.91239055E-03  1.00023169E+00
  18   18   18     H    1   --   9.59659168E+01  9.99962175E-01 -8.67876676E-04  9.99851071E-01
  19   19   19     H    1   --   9.93441951E+01  9.99702022E-01  3.11839114E-03  9.99822090E-01
  20   20   20     H    1   --   9.58179791E+01  1.00024114E+00 -1.70856702E-04  1.00016771E+00
  21   21   21     H    1   --   9.39206007E+01  9.99509852E-01 -3.33729943E-04  9.99660074E-01
  22   22   22     H    1   --   9.73521296E+01  9.99795225E-01  3.10076155E-06  9.99935477E-01
  23   23   23     H    1   --   9.97668071E+01  9.99569576E-01  4.25035531E-03  9.99499180E-01
  24   24   24     H    1   --   9.07416413E+01  9.99881778E-01  1.34710835E-03  9.99884421E-01
  25   25   25     H    1   --   9.06115926E+01  9.99628985E-01 -9.35943777E-04  9.99689153E-01
  26   26   26     H    1   --   9.54208457E+01  1.00056557E+00 -2.36627545E-05  1.00061778E+00
  27   27   27     H    1   --   7.69900393E+01  9.98981892E-01 -1.14917488E-02  9.98917939E-01
  28   28   28     H    1   --   9.28992885E+01  1.00036623E+00  6.82745506E-04  1.00053122E+00
  29   29   29     H    1   --   9.76815652E+01  1.00154522E+00 -1.42297437E-03  1.00144140E+00
  30   30   30     H    1   --   7.02530106E+01  1.00210420E+00 -1.53616338E-02  1.00208271E+00
  31   31   31     H    1   --   9.36095705E+01  9.99870743E-01 -1.67496534E-03  1.00002409E+00
  32   32   32     H    1   --   8.76977803E+01  1.00188657E+00 -4.16275977E-03  1.00196395E+00
  33   33   33     H    1   --   9.22755590E+01  1.00016915E+00 -2.38177617E-03  1.00023538E+00
  34   34   34     H    1   --   9.00171349E+01  1.00049546E+00 -5.57906957E-04  1.00049163E+00
  35   35   35     H    1   --   7.87984256E+01  9.98659855E-01 -1.18881931E-02  9.98617168E-01
  36   36   36     H    1   --   8.99393371E+01  9.99542658E-01 -1.08425164E-03  9.99588411E-01
  37   37   37     H    1   --   9.66547658E+01  1.00003106E+00  1.49939280E-03  1.00007022E+00
  38   38   38     H    1   --   8.05306535E+01  9.96102351E-01 -6.53008605E-03  9.96143821E-01
  39   39   39     H    1   --   9.66580067E+01  9.99909495E-01 -1.06425953E-04  9.99855000E-01
  40   40   40     H    1   --   8.86024074E+01  9.99716221E-01  9.24007698E-04  9.99761328E-01
  41   41   41     H    1   --   9.31815717E+01  9.99783325E-01 -2.00667791E-03  9.99853802E-01
  42   42   42     H    1   --   1.04026091E+02  1.00073818E+00 -1.91918283E-03  1.00081237E+00
  43   43   43     H    1   --   5.73685702E+01  1.06226672E+00  1.80566156E-02  1.04670837E+00
  44   44   44     H    1   --   5.61030454E+01  1.06075846E+00  1.93486680E-02  1.04514791E+00
  45   45   45     Si   14  --   1.27094792E+02  1.38133863E+01  6.41805440E-01  3.99024552E+00
  46   46   46     Si   14  --   1.27819816E+02  1.38215878E+01  6.42228102E-01  3.99076686E+00
  47   47   47     Mo   42  --   1.01006212E+02  4.13225577E+01 -4.60811993E-01  1.39170716E+01
  48   48   48     Mo   42  --   1.12061348E+02  4.03877712E+01 -7.16212153E-01  1.38532635E+01
  49   49   49     Mo   42  --   1.11823470E+02  4.03178489E+01 -7.18947325E-01  1.38533400E+01
  50   50   50     Mo   42  --   1.12076236E+02  4.04086760E+01 -7.16470434E-01  1.38532474E+01
  51   51   51     Mo   42  --   1.11862830E+02  4.03552468E+01 -7.18782350E-01  1.38533472E+01
  52   52   52     Mo   42  --   1.01003100E+02  4.04668842E+01 -4.62347024E-01  1.39170848E+01
------------------------------------------------------------------------------------------------
  Sum                            4.40527014E+03  3.15750137E+02 -1.07925557E-10  1.36000000E+02
```

critic2 took 12.6 s, reading the grids included, with 16 threads (Intel(R) Xeon(R) Processor).

| Element | Valence | Mean N | Hirshfeld charge (e) | Bader charge (e) |
| --- | --- | --- | --- | --- |
| Si | 4 | 3.990 | +0.009 | +0.952 |
| Mo | 14 | 13.875 | +0.125 | +0.432 |
| H | 1 | 1.018 | -0.018 | -0.102 |

The nominal charges are oxidation states that were assumed with the composition, and not calculated, so they need not be this structure's. Against them the mean Bader charges are Si +0.95 for +4 (24%), Mo +0.43 for +6 (7%) and H -0.10 for -1 (10%).

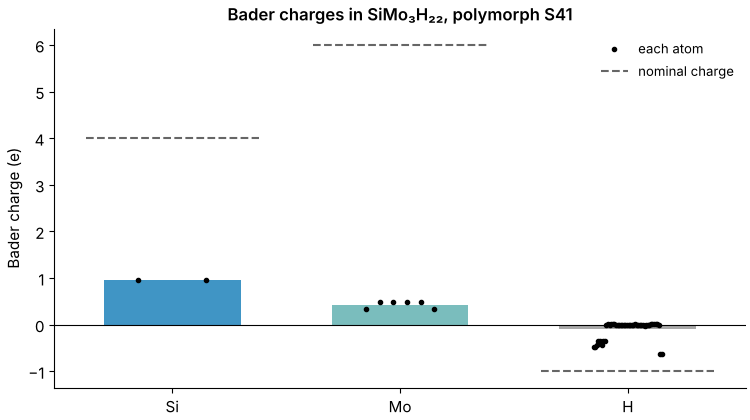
The Bader charge of each atom (dots) and each element's mean (bars), with the assumed nominal charges (dashed).

Neighbours are pairs with no third atom in the sphere that they span, and within 1.2 times either atom's nearest distance, with each distance scaled by the two covalent radii. A contact with under a fifth of the density of the densest one between the same elements is left out, as is one whose line dips twice. Along each pair's straight line the density of all electrons was interpolated, and its least value found. That lies close to the bond critical point of an unbent bond. It is low where closed shells touch, and higher where electrons are shared. Its place divides the distance into two radii.

| Pair | Distance (Å) | In the cell | Least density (e/Å³) | First radius (Å) | Second radius (Å) |
| --- | --- | --- | --- | --- | --- |
| H10–H15 | 0.743 | 1 | 1.849 | 0.37 | 0.37 |
| H12–H17 | 0.743 | 1 | 1.849 | 0.37 | 0.37 |
| H13–H16 | 0.743 | 1 | 1.849 | 0.37 | 0.37 |
| H14–H9 | 0.743 | 1 | 1.849 | 0.37 | 0.37 |
| H19–H42 | 0.743 | 1 | 1.850 | 0.37 | 0.37 |
| H20–H39 | 0.743 | 1 | 1.848 | 0.37 | 0.37 |
| H22–H28 | 0.743 | 1 | 1.848 | 0.37 | 0.37 |
| H23–H29 | 0.743 | 1 | 1.849 | 0.37 | 0.37 |
| H11–H18 | 0.744 | 1 | 1.847 | 0.37 | 0.37 |
| H21–H31 | 0.744 | 1 | 1.847 | 0.37 | 0.37 |
| H24–H34 | 0.744 | 1 | 1.848 | 0.37 | 0.37 |
| H25–H36 | 0.744 | 1 | 1.847 | 0.37 | 0.37 |
| H26–H37 | 0.744 | 1 | 1.848 | 0.37 | 0.37 |
| H32–H40 | 0.744 | 1 | 1.844 | 0.37 | 0.37 |
| H33–H41 | 0.744 | 1 | 1.844 | 0.37 | 0.37 |
| H27–H35 | 0.746 | 1 | 1.832 | 0.37 | 0.37 |
| H30–H38 | 0.746 | 1 | 1.834 | 0.37 | 0.37 |
| Si1–H44 | 1.483 | 1 | 0.870 | 0.74 | 0.74 |
| Si2–H43 | 1.484 | 1 | 0.867 | 0.74 | 0.74 |
| Mo2–H8 | 1.736 | 1 | 0.734 | 1.13 | 0.61 |
| Mo3–H7 | 1.736 | 1 | 0.734 | 1.13 | 0.61 |
| Mo4–H5 | 1.736 | 1 | 0.734 | 1.13 | 0.61 |
| Mo5–H4 | 1.736 | 1 | 0.735 | 1.13 | 0.61 |
| Mo1–H2 | 2.033 | 1 | 0.389 | 1.26 | 0.77 |
| Mo6–H1 | 2.034 | 1 | 0.388 | 1.26 | 0.77 |
| Mo1–H1 | 2.035 | 2 | 0.387 | 1.26 | 0.77 |
| Mo6–H2 | 2.035 | 2 | 0.387 | 1.26 | 0.77 |
| Mo6–H1 | 2.035 | 1 | 0.388 | 1.26 | 0.77 |
| Mo1–H2 | 2.036 | 1 | 0.387 | 1.26 | 0.77 |
| Mo3–H6 | 2.036 | 1 | 0.363 | 1.24 | 0.79 |
| Mo4–H3 | 2.036 | 1 | 0.363 | 1.24 | 0.79 |
| Mo2–H3 | 2.037 | 2 | 0.362 | 1.24 | 0.79 |
| Mo4–H3 | 2.037 | 1 | 0.362 | 1.24 | 0.79 |
| Mo5–H6 | 2.037 | 2 | 0.362 | 1.24 | 0.79 |
| Mo3–H6 | 2.038 | 1 | 0.362 | 1.24 | 0.79 |
| Mo2–H1 | 2.044 | 1 | 0.352 | 1.25 | 0.80 |
| Mo3–H2 | 2.044 | 1 | 0.352 | 1.25 | 0.80 |
| Mo4–H2 | 2.044 | 1 | 0.352 | 1.25 | 0.80 |
| Mo5–H1 | 2.044 | 1 | 0.352 | 1.25 | 0.80 |
| Mo1–H3 | 2.074 | 1 | 0.359 | 1.24 | 0.83 |
| Mo6–H6 | 2.074 | 1 | 0.359 | 1.24 | 0.83 |
| Si1–Mo3 | 2.548 | 1 | 0.424 | 1.22 | 1.32 |
| Si1–Mo5 | 2.550 | 1 | 0.423 | 1.22 | 1.33 |
| Si2–Mo4 | 2.551 | 2 | 0.423 | 1.22 | 1.33 |
| Si2–Mo2 | 2.551 | 1 | 0.423 | 1.22 | 1.33 |
| Si2–Mo2 | 2.552 | 1 | 0.422 | 1.22 | 1.33 |
| Si1–Mo5 | 2.553 | 1 | 0.422 | 1.23 | 1.33 |
| Si1–Mo3 | 2.555 | 1 | 0.421 | 1.23 | 1.33 |
| Mo1–Mo2 | 2.791 | 1 | 0.376 | 1.40 | 1.40 |
| Mo5–Mo6 | 2.791 | 1 | 0.376 | 1.40 | 1.40 |
| Mo1–Mo4 | 2.792 | 2 | 0.375 | 1.40 | 1.40 |
| Mo1–Mo2 | 2.792 | 1 | 0.375 | 1.40 | 1.40 |
| Mo3–Mo6 | 2.792 | 2 | 0.375 | 1.40 | 1.40 |
| Mo5–Mo6 | 2.793 | 1 | 0.375 | 1.40 | 1.40 |
| Mo3–Mo5 | 2.870 | 1 | 0.326 | 1.44 | 1.44 |
| Mo2–Mo4 | 2.871 | 1 | 0.326 | 1.44 | 1.44 |
| Mo2–Mo4 | 2.872 | 3 | 0.326 | 1.44 | 1.44 |
| Mo3–Mo5 | 2.872 | 2 | 0.326 | 1.44 | 1.44 |
| Mo3–Mo5 | 2.873 | 1 | 0.326 | 1.44 | 1.44 |

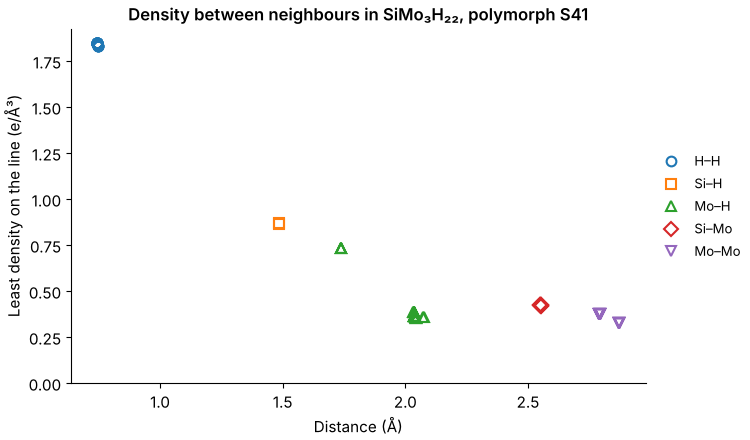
The least electron density on the straight line between each pair of neighbours, against their distance.

This is the density in e/Å³ along the densest contact of each pair of elements, against the share of the way from the first atom to the second.

| Share | H–H, 0.74 Å | Si–H, 1.48 Å | Mo–H, 1.74 Å | Si–Mo, 2.55 Å | Mo–Mo, 2.79 Å |
| --- | --- | --- | --- | --- | --- |
| 0.15 | 2.39 | 44.5 | 73.8 | 7.42 | 9.95 |
| 0.20 | 2.22 | 19.9 | 18.9 | 1.8 | 5.6 |
| 0.25 | 2.1 | 8.57 | 8.93 | 0.719 | 2.94 |
| 0.30 | 2 | 3.7 | 6.21 | 0.53 | 1.45 |
| 0.35 | 1.93 | 1.81 | 4.3 | 0.482 | 0.784 |
| 0.40 | 1.88 | 1.12 | 2.82 | 0.449 | 0.508 |
| 0.45 | 1.86 | 0.91 | 1.84 | 0.428 | 0.404 |
| 0.50 | 1.85 | 0.87 | 1.25 | 0.427 | 0.376 |
| 0.55 | 1.86 | 0.891 | 0.931 | 0.473 | 0.4 |
| 0.60 | 1.88 | 0.94 | 0.778 | 0.629 | 0.499 |
| 0.65 | 1.93 | 1.01 | 0.735 | 1.03 | 0.769 |
| 0.70 | 2 | 1.11 | 0.769 | 1.94 | 1.43 |
| 0.75 | 2.1 | 1.25 | 0.869 | 3.73 | 2.91 |
| 0.80 | 2.23 | 1.42 | 1.03 | 6.5 | 5.57 |
| 0.85 | 2.39 | 1.64 | 1.25 | 12.9 | 9.93 |

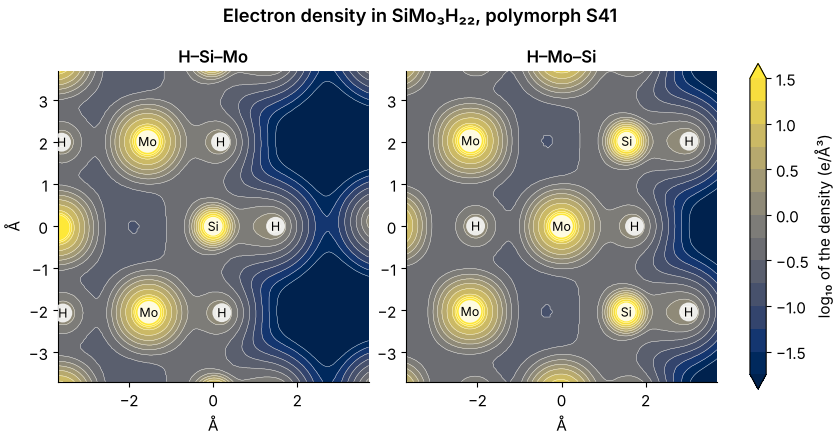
The density of all electrons in planes through H–Si–Mo and H–Mo–Si, with contours a quarter of a decade apart. Atoms within 0.35 Å of a plane are labelled.

The electron localisation function, ELF, is near 1 where electrons pair, 0.5 in a uniform gas, and near 0 between closed shells. It was found from the smooth valence orbitals on a grid of 24×24×240 points, so it is only qualitative near a nucleus, and means nothing inside the cores. These are its values along the same lines.

| Share | H–H | Si–H | Mo–H | Si–Mo | Mo–Mo |
| --- | --- | --- | --- | --- | --- |
| 0.25 | 1.00 | 0.54 | 0.77 | 0.61 | 0.75 |
| 0.30 | 1.00 | 0.74 | 0.78 | 0.69 | 0.57 |
| 0.35 | 1.00 | 0.88 | 0.75 | 0.71 | 0.38 |
| 0.40 | 1.00 | 0.95 | 0.66 | 0.66 | 0.32 |
| 0.45 | 1.00 | 0.98 | 0.53 | 0.53 | 0.35 |
| 0.50 | 1.00 | 0.98 | 0.40 | 0.36 | 0.37 |
| 0.55 | 1.00 | 0.99 | 0.32 | 0.24 | 0.33 |
| 0.60 | 1.00 | 0.99 | 0.35 | 0.22 | 0.28 |
| 0.65 | 1.00 | 1.00 | 0.49 | 0.34 | 0.34 |
| 0.70 | 1.00 | 1.00 | 0.70 | 0.57 | 0.54 |
| 0.75 | 1.00 | 1.00 | 0.88 | 0.74 | 0.73 |

| Pair | Mean ELF where the density is least |
| --- | --- |
| H–H | 1.00 |
| Si–H | 0.98 |
| Mo–H | 0.25 |
| Si–Mo | 0.43 |
| Mo–Mo | 0.35 |

Only the outer shell of Si counts in this ELF, which raises it beside that element even where a bond is ionic. A high value there doesn't show covalent bonding.

Its maxima above 0.6 that lie over 0.45 Å from every nucleus mark bonding pairs, lone pairs, or the closed outer shell of an anion or a cation. One this close to a heavy atom can lie inside its core. In a void with almost no density the function is unreliable. Those over 0.5 Å beyond the nearest atom's covalent radius aren't listed. This is the highest beside each site.

| Nearest site | ELF | Fractional position | Distance (Å) | Next nearest | Its distance (Å) |
| --- | --- | --- | --- | --- | --- |
| H17 | 1.00 | 0.708 0.042 0.592 | 0.80 | H12 | 1.00 |
| H22 | 1.00 | 0.708 0.042 0.662 | 0.54 | H28 | 0.99 |
| H28 | 1.00 | 0.708 0.042 0.692 | 0.47 | H22 | 0.72 |
| H34 | 1.00 | 0.708 0.042 0.767 | 0.50 | H24 | 0.65 |
| H31 | 1.00 | 0.667 0.708 0.229 | 0.64 | H21 | 1.17 |
| H9 | 1.00 | 0.667 0.792 0.317 | 0.61 | H14 | 1.17 |
| H24 | 1.00 | 0.708 0.083 0.767 | 0.56 | H34 | 0.57 |
| H11 | 1.00 | 0.708 0.292 0.458 | 0.53 | H18 | 1.22 |
| H23 | 1.00 | 0.708 0.292 0.367 | 0.65 | H29 | 1.08 |
| H12 | 1.00 | 0.625 0.083 0.592 | 0.66 | H17 | 0.74 |
| H20 | 1.00 | 0.583 0.833 0.417 | 0.62 | H39 | 1.06 |
| H16 | 1.00 | 0.583 0.958 0.504 | 0.60 | H13 | 0.96 |
| H38 | 1.00 | 0.792 0.125 0.838 | 0.62 | H30 | 0.73 |
| H30 | 1.00 | 0.792 0.125 0.846 | 0.48 | H38 | 0.59 |
| H33 | 1.00 | 0.792 0.250 0.200 | 0.56 | H41 | 1.12 |

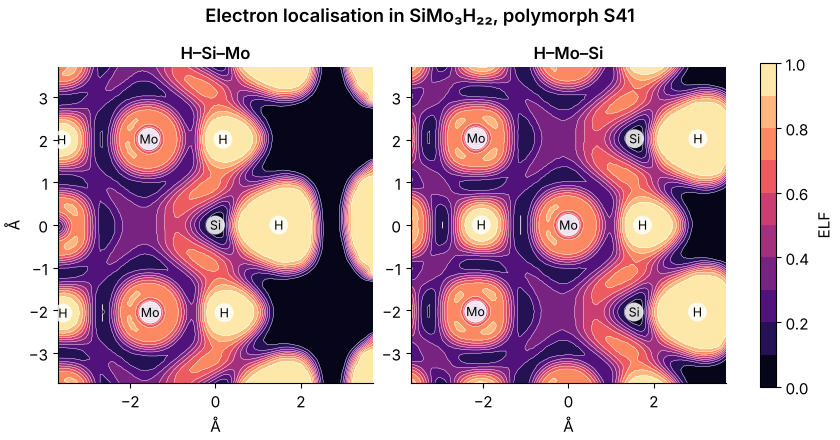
The electron localisation function of the valence electrons in planes through H–Si–Mo and H–Mo–Si. Atoms within 0.35 Å of a plane are labelled, and values inside their cores mean nothing. Any specks or ragged edges where the density is low are numerical noise.

VASP averages an electron's electrostatic energy in the smooth density over a small sphere round each nucleus. Between atoms of one element, a lower energy tends to bind the core electrons more tightly. It isn't a core level, which also feels exchange and correlation, and the true shape of the atom's own shells inside its sphere. So calculated core levels can split by more or less. These are VASP's values in eV, with the atoms in order of atomic number.

```
 average (electrostatic) potential at core
       1 -38.6085       2 -38.6084       3 -37.9797       4 -37.0691       5 -37.0730
       6 -37.9797       7 -37.0814       8 -37.0746       9 -36.9793      10 -37.0818
      11 -37.0826      12 -37.0391      13 -37.0943      14 -36.9734      15 -37.0827
      16 -37.0938      17 -37.0407      18 -37.0835      19 -36.9584      20 -37.0580
      21 -37.0249      22 -36.9337      23 -36.9926      24 -36.9134      25 -36.9504
      26 -36.9851      27 -37.0454      28 -36.9360      29 -36.9987      30 -36.9900
      31 -37.0250      32 -36.9174      33 -37.0119      34 -36.9154      35 -37.0455
      36 -36.9495      37 -36.9845      38 -36.9741      39 -37.0572      40 -36.9125
      41 -37.0118      42 -36.9611      43 -36.3720      44 -36.3625      45 -92.7235
      46 -92.7314      47-113.2605      48-113.4283      49-113.4295      50-113.4277
      51-113.4282      52-113.2600
```

| Site | Energy at the core (eV) | Below the element's mean (eV) | Madelung potential of the Bader charges (V) | Of the nominal charges (V) |
| --- | --- | --- | --- | --- |
| Si1 | -92.724 | 0.00 | -3.61 | +809.56 |
| Si2 | -92.731 | 0.00 | -3.63 | +817.84 |
| Mo1 | -113.260 | -0.11 | +9.66 | +1138.88 |
| Mo2 | -113.428 | +0.06 | +7.11 | +1024.58 |
| Mo3 | -113.430 | +0.06 | +7.13 | +1019.86 |
| Mo4 | -113.428 | +0.06 | +7.11 | +1024.49 |
| Mo5 | -113.428 | +0.06 | +7.13 | +1019.82 |
| Mo6 | -113.260 | -0.11 | +9.65 | +1138.59 |
| H1 | -38.608 | +1.51 | +19.45 | +1225.18 |
| H2 | -38.608 | +1.51 | +19.45 | +1225.18 |
| H3 | -37.980 | +0.88 | +16.57 | +1085.70 |
| H4 | -37.069 | -0.03 | +10.23 | +831.44 |
| H5 | -37.073 | -0.03 | +10.19 | +840.03 |
| H6 | -37.980 | +0.88 | +16.58 | +1080.54 |
| H7 | -37.081 | -0.02 | +10.25 | +831.48 |
| H8 | -37.075 | -0.02 | +10.19 | +840.17 |
| H9 | -36.979 | -0.12 | -3.10 | -463.06 |
| H10 | -37.082 | -0.02 | -3.57 | -771.63 |
| H11 | -37.083 | -0.02 | – | -774.37 |
| H12 | -37.039 | -0.06 | -3.67 | -706.76 |
| H13 | -37.094 | 0.00 | -3.41 | -790.10 |
| H14 | -36.973 | -0.12 | -3.68 | -504.33 |
| H15 | -37.083 | -0.02 | -3.12 | -767.46 |
| H16 | -37.094 | 0.00 | -3.25 | -790.14 |
| H17 | -37.041 | -0.06 | -3.03 | -717.87 |
| H18 | -37.084 | -0.01 | – | -772.38 |
| H19 | -36.958 | -0.14 | -3.42 | -579.24 |
| H20 | -37.058 | -0.04 | -3.20 | -719.24 |
| H21 | -37.025 | -0.07 | -3.53 | -112.66 |
| H22 | -36.934 | -0.16 | – | -484.67 |
| H23 | -36.993 | -0.11 | – | -617.66 |
| H24 | -36.913 | -0.18 | -3.42 | -69.32 |
| H25 | -36.950 | -0.15 | -3.34 | -325.15 |
| H26 | -36.985 | -0.11 | -3.33 | -300.44 |
| H27 | -37.045 | -0.05 | -2.45 | +432.66 |
| H28 | -36.936 | -0.16 | – | -443.81 |
| H29 | -36.999 | -0.10 | – | -638.87 |
| H30 | -36.990 | -0.11 | -1.71 | +463.49 |
| H31 | -37.025 | -0.07 | -3.41 | -113.09 |
| H32 | -36.917 | -0.18 | -3.49 | +153.64 |
| H33 | -37.012 | -0.09 | -3.23 | +127.28 |
| H34 | -36.915 | -0.18 | -3.33 | -131.62 |
| H35 | -37.045 | -0.05 | -2.26 | +424.51 |
| H36 | -36.950 | -0.15 | -3.40 | -279.70 |
| H37 | -36.984 | -0.11 | -3.56 | -330.50 |
| H38 | -36.974 | -0.12 | -2.62 | +384.59 |
| H39 | -37.057 | -0.04 | -3.47 | -713.91 |
| H40 | -36.913 | -0.19 | -3.60 | +76.65 |
| H41 | -37.012 | -0.09 | -3.98 | +105.33 |
| H42 | -36.961 | -0.14 | -3.28 | -613.37 |
| H43 | -36.372 | -0.73 | +7.55 | +601.72 |
| H44 | -36.362 | -0.74 | +7.61 | +590.62 |

The Madelung potentials are Ewald sums over point charges at the other nuclei. A higher one binds electrons more tightly, but it leaves out the atom's own charge and the shapes of its neighbours, so it need not follow small shifts. Their energy, E = ½ Σ qV, is -0.42 eV per atom with the Bader charges and 451.14 with the nominal ones.
